# Band edges against the vacuum: Na13Li5Cu4Ag2Cl24, polymorph F3

The nominal charges in Na13Li5Cu4Ag2Cl24 are Na +1, Li +1, Cu +1, Ag +1 and Cl -1.

## Set-up

The slabs are cut from F3-3, the ordering of polymorph F3 that stands for the most weight at 300 K, 95%. The slabs are those of the surface energies, with the same indices.

A crystal's levels have no zero of their own, so a slab ties them to the vacuum. A thin slab's own levels are moved by its faces and by confinement, so the crystal's edges are carried into it instead, by the potential at the cores of the atoms in its middle. The ionisation energy runs from the valence top to the vacuum, and the electron affinity from the conduction bottom. Both depend on the face, through its dipole.

## The crystal

In r²SCAN+rVV10 on a 3×3×3 mesh, VASP printed the potential at each atom's core, and the levels at the k-points of the two edges:

```
 average (electrostatic) potential at core
       1 -43.2754       2 -43.4741       3 -43.3743       4 -43.3554       5 -43.3047
       6 -50.9531       7 -51.0496       8 -51.0743       9 -50.9735      10 -51.0067
      11 -51.0890      12 -51.0235      13 -51.0411      14 -51.0956      15 -51.0241
      16 -51.0371      17 -51.1415      18 -51.0596      19-151.2958      20-150.9724
      21-151.0389      22-151.3470      23-150.7819      24-151.0424      25-151.4762
      26-151.0390      27-150.7828      28-151.0831      29-151.3658      30-151.2597
      31-151.0973      32-151.0611      33-151.3123      34-150.9824      35-150.7925
      36-150.8633      37-151.1607      38-151.3949      39-151.3321      40-151.1435
      41-151.1014      42-151.0833      43 -60.6666      44 -60.4429      45 -60.3793
      46 -60.3560      47 -95.6788      48 -95.5076

 k-point     3 :       0.0000    0.3333    0.0000
  band No.  band energies     occupation 
    176       2.4279      2.00000
    177       2.5954      2.00000
    178       2.7629      2.00000
    179       5.3684      0.00000
    180       6.1648      0.00000
    181       6.5947      0.00000

 k-point     1 :       0.0000    0.0000    0.0000
  band No.  band energies     occupation 
    176       2.4308      2.00000
    177       2.6395      2.00000
    178       2.7303      2.00000
    179       5.0996      0.00000
    180       6.3939      0.00000
    181       6.6667      0.00000
```

The highest filled level is 2.763 eV and the lowest empty one 5.100, on the crystal's own zero. The band structure of this state, which has more k-points and is given with its DFT results, found its top 0.000 eV above the mesh's, so at 2.763 eV, and a gap of 2.337.

## The (001) face

The slab has 48 atoms in 1 repeat of the crystal, and as cut is 11.1 Å thick. No thicker one was run in DFT.

This is VASP's electrostatic energy of an electron, averaged over planes, on the slab's own zero. Each pair is a height above the slab's middle in Å and the energy in eV.

```
−12.45 3.390; −11.95 3.391; −11.45 3.391; −10.95 3.392; −10.45 3.393; −9.95 3.393; −9.45 3.394; −8.95 3.394; −8.45 3.394; −7.95 3.392; −7.45 3.385; −6.95 3.352; −6.45 3.184; −5.95 2.314; −5.45 0.523; −4.95 −0.457; −4.45 −1.937; −3.95 −2.989; −3.45 −5.567; −2.95 −6.794; −2.45 −5.009; −1.95 −2.995; −1.45 −4.322; −0.95 −5.435; −0.45 −3.803; 0.05 −4.625; 0.55 −4.416; 1.05 −4.276; 1.55 −4.183; 2.05 −4.312; 2.55 −5.695; 3.05 −5.159; 3.55 −3.992; 4.05 −3.447; 4.55 −1.091; 5.05 −1.738; 5.55 −0.870; 6.05 1.447; 6.55 2.319; 7.05 2.492; 7.55 2.526; 8.05 2.531; 8.55 2.531; 9.05 2.530; 9.55 2.529; 10.05 2.528; 10.55 2.527; 11.05 2.526; 11.55 2.525; 12.05 2.525; 12.55 2.524
```

The vacuum level, read 1.5 Å from the cell's edge, is 3.391 eV below the slab and 2.525 above it. It changes by 0.001 eV over the next 0.7 Å inward.

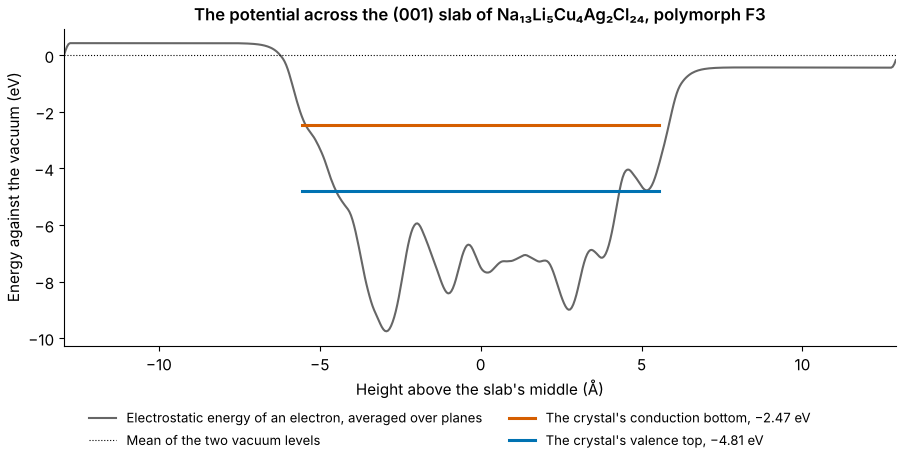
The potential across the (001) slab in r²SCAN+rVV10, with the crystal's band edges placed on it. The step at the cell's edge is the dipole correction.

VASP printed the potential at each atom's core, and the levels at the k-points of the slab's highest filled one and its lowest empty one:

```
 average (electrostatic) potential at core
       1 -47.6338       2 -47.9907       3 -47.8619       4 -48.0999       5 -48.1217
       6 -55.8955       7 -55.7186       8 -55.5324       9 -56.0139      10 -55.7272
      11 -55.5342      12 -55.6175      13 -55.5504      14 -55.9195      15 -55.8954
      16 -55.8373      17 -56.0887      18 -56.0733      19-155.3025      20-155.1816
      21-155.3879      22-155.6803      23-155.0806      24-155.6460      25-155.9796
      26-155.5099      27-155.5545      28-155.5845      29-155.3093      30-156.1261
      31-156.1114      32-155.4265      33-155.5413      34-155.7051      35-155.6999
      36-155.6268      37-155.6412      38-156.0423      39-155.5206      40-155.0237
      41-155.2247      42-154.8796      43 -64.4407      44 -64.8469      45 -65.2164
      46 -64.8238      47-100.5845      48-100.2343

 k-point     1 :       0.0000    0.0000    0.0000
  band No.  band energies     occupation 
    176      -1.8240      2.00000
    177      -1.7543      2.00000
    178      -1.4471      2.00000
    179       0.3545      0.00000
    180       0.9796      0.00000
    181       1.5608      0.00000
```

The potential at each atom's core, in eV, is compared with that at the same site of the crystal. The atoms marked as inner give the shift between the two zeros, and the others show how far the face's influence reaches.

| Atom | Height (Å) | In the slab | In the crystal | Shift | Inner |
| --- | --- | --- | --- | --- | --- |
| Cl 19 | −5.45 | −155.303 | −151.332 | −3.970 |  |
| Cl 20 | −4.62 | −155.182 | −151.366 | −3.816 |  |
| Cu 43 | −4.59 | −64.441 | −60.379 | −4.061 |  |
| Ag 48 | −3.97 | −100.234 | −95.508 | −4.727 |  |
| Ag 47 | −3.77 | −100.585 | −95.679 | −4.906 |  |
| Na 6 | −3.53 | −55.895 | −51.142 | −4.754 |  |
| Cl 21 | −3.41 | −155.388 | −151.260 | −4.128 |  |
| Cl 22 | −3.19 | −155.680 | −151.296 | −4.384 |  |
| Na 7 | −3.08 | −55.719 | −51.089 | −4.630 |  |
| Cl 23 | −2.83 | −155.081 | −151.101 | −3.979 |  |
| Cl 25 | −2.62 | −155.980 | −151.097 | −4.882 |  |
| Li 1 | −2.61 | −47.634 | −43.275 | −4.358 |  |
| Cl 24 | −2.58 | −155.646 | −150.972 | −4.674 |  |
| Li 2 | −1.86 | −47.991 | −43.474 | −4.517 |  |
| Cu 44 | −1.82 | −64.847 | −60.356 | −4.491 | yes |
| Cl 26 | −1.78 | −155.510 | −151.083 | −4.427 | yes |
| Na 8 | −1.31 | −55.532 | −51.060 | −4.473 | yes |
| Cl 27 | −1.26 | −155.554 | −151.039 | −4.516 | yes |
| Cl 28 | −0.97 | −155.584 | −151.061 | −4.523 | yes |
| Li 3 | −0.84 | −47.862 | −43.374 | −4.488 | yes |
| Cl 29 | −0.76 | −155.309 | −150.792 | −4.517 | yes |
| Na 9 | −0.54 | −56.014 | −51.023 | −4.990 | yes |
| Na 10 | −0.18 | −55.727 | −51.074 | −4.653 | yes |
| Cl 30 | 0.02 | −156.126 | −151.312 | −4.814 | yes |
| Cl 31 | 0.20 | −156.111 | −151.347 | −4.764 | yes |
| Na 11 | 0.36 | −55.534 | −50.974 | −4.561 | yes |
| Li 4 | 0.51 | −48.100 | −43.305 | −4.795 | yes |
| Cl 32 | 0.75 | −155.427 | −150.863 | −4.563 | yes |
| Cl 33 | 1.07 | −155.541 | −150.782 | −4.759 | yes |
| Na 12 | 1.17 | −55.617 | −51.024 | −4.593 | yes |
| Cl 34 | 1.57 | −155.705 | −150.982 | −4.723 | yes |
| Cu 45 | 1.72 | −65.216 | −60.667 | −4.550 | yes |
| Cl 35 | 2.01 | −155.700 | −151.161 | −4.539 | yes |
| Na 13 | 2.01 | −55.550 | −51.041 | −4.509 | yes |
| Li 5 | 2.32 | −48.122 | −43.355 | −4.766 |  |
| Cl 36 | 2.57 | −155.627 | −150.783 | −4.844 |  |
| Cl 37 | 2.76 | −155.641 | −151.042 | −4.599 |  |
| Na 14 | 2.83 | −55.919 | −50.953 | −4.966 |  |
| Cl 38 | 2.97 | −156.042 | −151.395 | −4.647 |  |
| Na 15 | 3.15 | −55.895 | −51.096 | −4.800 |  |
| Cu 46 | 3.53 | −64.824 | −60.443 | −4.381 |  |
| Cl 39 | 3.77 | −155.521 | −151.476 | −4.044 |  |
| Na 16 | 3.78 | −55.837 | −51.037 | −4.800 |  |
| Cl 40 | 3.98 | −155.024 | −151.083 | −3.941 |  |
| Na 17 | 4.46 | −56.089 | −51.007 | −5.082 |  |
| Cl 41 | 4.99 | −155.225 | −151.039 | −4.186 |  |
| Na 18 | 5.28 | −56.073 | −51.050 | −5.024 |  |
| Cl 42 | 5.50 | −154.880 | −151.143 | −3.736 |  |

The 20 inner atoms' mean shift is −4.612 eV, with a scatter of 0.139 about a slope that, if it went on, would drop 0.16 eV from the middle to a side.

So the crystal's valence top lies at 2.763 + (−4.612) = −1.849 eV on the slab's zero. The ionisation energy is 2.958 − (−1.849) = 4.807 eV, as the mean of 5.24 below and 4.37 above. The electron affinity is that less the gap, 4.807 − 2.337 = 2.470 eV.

To test the mesh, the slab's starting geometry is run on 2×2×1 and on 3×3×1. The cores' potentials and the planar averages, on each in turn:

```
 average (electrostatic) potential at core
       1 -47.6147       2 -47.9957       3 -47.8799       4 -48.1148       5 -48.1466
       6 -55.8553       7 -55.7090       8 -55.5603       9 -56.0531      10 -55.7617
      11 -55.5629      12 -55.6521      13 -55.6025      14 -55.9521      15 -55.9439
      16 -55.8700      17 -56.1471      18 -56.1205      19-155.2200      20-155.0784
      21-155.3202      22-155.6538      23-155.1066      24-155.6544      25-155.9939
      26-155.5422      27-155.5768      28-155.6295      29-155.3058      30-156.1606
      31-156.1502      32-155.4146      33-155.5605      34-155.7433      35-155.7065
      36-155.6663      37-155.6809      38-156.0703      39-155.5198      40-155.0779
      41-155.2664      42-154.9428      43 -64.3887      44 -64.8496      45 -65.2338
      46 -64.8285      47-100.6010      48-100.1866

−11.45 3.457; −9.95 3.458; −8.45 3.460; −6.95 3.424; −5.45 0.571; −3.95 −2.899; −2.45 −4.837; −0.95 −5.467; 0.55 −4.437; 2.05 −4.311; 3.55 −3.898; 5.05 −1.842; 6.55 2.261; 8.05 2.478; 9.55 2.476; 11.05 2.473

 average (electrostatic) potential at core
       1 -47.6147       2 -47.9956       3 -47.8798       4 -48.1148       5 -48.1466
       6 -55.8554       7 -55.7090       8 -55.5603       9 -56.0531      10 -55.7617
      11 -55.5629      12 -55.6521      13 -55.6026      14 -55.9522      15 -55.9441
      16 -55.8702      17 -56.1474      18 -56.1209      19-155.2198      20-155.0784
      21-155.3202      22-155.6547      23-155.1067      24-155.6549      25-155.9941
      26-155.5425      27-155.5773      28-155.6301      29-155.3060      30-156.1608
      31-156.1504      32-155.4149      33-155.5606      34-155.7436      35-155.7060
      36-155.6662      37-155.6804      38-156.0702      39-155.5193      40-155.0774
      41-155.2655      42-154.9418      43 -64.3892      44 -64.8497      45 -65.2339
      46 -64.8288      47-100.6009      48-100.1864

−11.45 3.456; −9.95 3.458; −8.45 3.460; −6.95 3.424; −5.45 0.571; −3.95 −2.899; −2.45 −4.837; −0.95 −5.467; 0.55 −4.437; 2.05 −4.311; 3.55 −3.898; 5.05 −1.842; 6.55 2.261; 8.05 2.478; 9.55 2.476; 11.05 2.473
```

The vacuum level less the inner cores' mean is 2.965 − (−105.853) = 108.818 eV on the first, and 2.965 − (−105.853) = 108.818 on the second.

At each point of the relaxation the driver returned the mean vacuum level and the held cores' mean potential, in eV.

| Point | Vacuum | Cores | Difference |
| --- | --- | --- | --- |
| 1 | 2.965 | −105.853 | 108.818 |
| 2 | 2.958 | −105.828 | 108.786 |

For both energies the error in eV is 0.139 for the inner cores' scatter, 0.157 for the field inside, 0.032 for the last step of the relaxation and 0.000 for the mesh, which combine as √(0.139² + 0.157² + 0.032² + 0.000²) = 0.212. The slab's highest filled level lies 0.40 eV above the crystal's valence top. Within the atoms' spheres it is 86% Cu d and 10% Cl p, with 83% on the 38% of the atoms that lie within 2.5 Å of the outermost. The slab's lowest empty level lies 0.13 eV below the crystal's conduction bottom. Within the atoms' spheres it is 32% Ag s, 22% Cl s and 18% Cl p, with 63% on the 38% of the atoms that lie within 2.5 Å of the outermost.

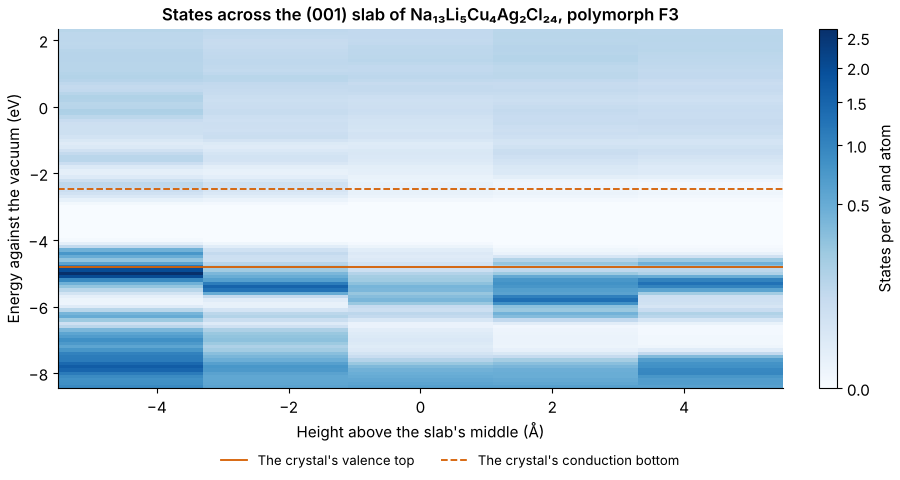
The density of states in slices across the (001) slab in r²SCAN+rVV10, counting only what lies within the atoms' spheres, with each atom shared between its two nearest slices. It comes from a 2×2×1 mesh with each level broadened by a Gaussian of 0.1 eV, so edges are blurred and a wide band can show false dips. The colour scale is stretched at its low end, so that faint states show.

These are the states per eV and atom near the edges, by slices of height in Å. Energies are in eV from the crystal's valence top.

| Energy | −5.5 to −3.3 | −3.3 to −1.1 | −1.1 to 1.1 | 1.1 to 3.3 | 3.3 to 5.5 |
| --- | --- | --- | --- | --- | --- |
| −2.40 | 0.573 | 0.161 | 0.013 | 0.002 | 0.001 |
| −2.20 | 0.835 | 0.299 | 0.021 | 0.003 | 0.001 |
| −2.00 | 0.575 | 0.246 | 0.015 | 0.002 | 0.000 |
| −1.80 | 0.116 | 0.050 | 0.003 | 0.001 | 0.000 |
| −1.60 | 0.232 | 0.065 | 0.027 | 0.095 | 0.034 |
| −1.40 | 0.406 | 0.115 | 0.109 | 0.431 | 0.153 |
| −1.20 | 0.014 | 0.005 | 0.085 | 0.296 | 0.031 |
| −1.00 | 0.002 | 0.012 | 0.386 | 1.309 | 0.052 |
| −0.80 | 0.037 | 0.502 | 0.257 | 0.608 | 0.209 |
| −0.60 | 0.264 | 1.510 | 0.405 | 0.768 | 1.022 |
| −0.40 | 0.937 | 0.640 | 0.218 | 0.757 | 1.016 |
| −0.20 | 2.662 | 0.383 | 0.136 | 0.234 | 0.163 |
| 0.00 | 1.145 | 0.176 | 0.048 | 0.190 | 0.319 |
| 0.20 | 0.283 | 0.055 | 0.019 | 0.141 | 0.240 |
| 0.40 | 0.752 | 0.089 | 0.018 | 0.003 | 0.004 |
| 0.60 | 0.093 | 0.011 | 0.002 | 0.000 | 0.000 |
| 0.80 | 0.000 | 0.000 | 0.000 | 0.000 | 0.000 |
| 1.00 | 0.000 | 0.000 | 0.000 | 0.000 | 0.000 |
| 1.20 | 0.000 | 0.000 | 0.000 | 0.000 | 0.000 |
| 1.40 | 0.000 | 0.000 | 0.000 | 0.000 | 0.000 |
| 1.60 | 0.000 | 0.000 | 0.000 | 0.000 | 0.000 |
| 1.80 | 0.000 | 0.000 | 0.000 | 0.000 | 0.000 |
| 2.00 | 0.005 | 0.003 | 0.000 | 0.000 | 0.000 |
| 2.20 | 0.043 | 0.022 | 0.004 | 0.002 | 0.001 |
| 2.40 | 0.103 | 0.049 | 0.005 | 0.002 | 0.001 |
| 2.60 | 0.056 | 0.026 | 0.003 | 0.002 | 0.002 |
| 2.80 | 0.007 | 0.004 | 0.007 | 0.020 | 0.017 |
| 3.00 | 0.020 | 0.010 | 0.010 | 0.023 | 0.017 |
| 3.20 | 0.116 | 0.040 | 0.019 | 0.042 | 0.030 |
| 3.40 | 0.087 | 0.033 | 0.025 | 0.071 | 0.054 |
| 3.60 | 0.020 | 0.014 | 0.016 | 0.045 | 0.045 |
| 3.80 | 0.024 | 0.041 | 0.026 | 0.038 | 0.035 |
| 4.00 | 0.054 | 0.065 | 0.041 | 0.065 | 0.068 |
| 4.20 | 0.055 | 0.058 | 0.037 | 0.065 | 0.071 |
| 4.40 | 0.076 | 0.053 | 0.042 | 0.076 | 0.081 |
| 4.60 | 0.160 | 0.078 | 0.060 | 0.083 | 0.071 |
| 4.80 | 0.126 | 0.070 | 0.059 | 0.080 | 0.071 |

## The hybrid's correction

A semilocal functional usually puts a crystal's filled levels too high and its gap too narrow. The effect of the hybrid HSE06 is found on a thin slab of 48 atoms cut on (1 −1 0) and relaxed in PET-MAD, and on the crystal. Each is run in both functionals at one geometry, cutoff (500 eV) and mesh, so that those errors cancel. The slab gives the move of the valence top against the vacuum, and the crystal the change of the gap.

The thin slab in r²SCAN+rVV10, with its cycles, its levels at the two edges and its planar average:

```
       N       E                     dE             d eps       ncg     rms          rms(c)
DAV:   1    -0.357448388419E+03   -0.35745E+03   -0.92291E+00   945   0.103E+01    0.574E+00
DAV:   2    -0.357313606416E+03    0.13478E+00   -0.86495E-01  1290   0.550E+00    0.371E+00
DAV:   3    -0.357312252426E+03    0.13540E-02   -0.23946E-01  1425   0.204E+00    0.272E+00
DAV:   4    -0.357320258540E+03   -0.80061E-02   -0.14947E-01  1425   0.256E+00    0.973E-01
DAV:   5    -0.357316904290E+03    0.33542E-02   -0.44932E-02  1245   0.105E+00    0.378E-01
DAV:   6    -0.357315430387E+03    0.14739E-02   -0.64524E-03  1275   0.556E-01    0.299E-01
DAV:   7    -0.357314496605E+03    0.93378E-03   -0.66511E-03  1500   0.526E-01    0.134E-01
DAV:   8    -0.357314233896E+03    0.26271E-03   -0.10243E-03  1185   0.125E-01    0.727E-02
DAV:   9    -0.357314034172E+03    0.19972E-03   -0.19754E-04  1200   0.632E-02    0.365E-02
DAV:  10    -0.357314000324E+03    0.33849E-04   -0.46056E-05   900   0.287E-02    0.224E-02
DAV:  11    -0.357313974841E+03    0.25483E-04   -0.24603E-05   720   0.261E-02    0.119E-02
DAV:  12    -0.357313993230E+03   -0.18389E-04   -0.61580E-05   945   0.264E-02    0.808E-03
DAV:  13    -0.357314003450E+03   -0.10220E-04   -0.10322E-05   720   0.151E-02
   1 F= -.35731400E+03 E0= -.35731400E+03  d E =-.345262E-54

 k-point     1 :       0.0000    0.0000    0.0000
  band No.  band energies     occupation 
    176      -2.3088      2.00000
    177      -2.1767      2.00000
    178      -1.7956      2.00000
    179       0.2357      0.00000
    180       1.0954      0.00000
    181       1.1884      0.00000

−10.11 2.088; −9.61 2.088; −9.11 2.088; −8.61 2.088; −8.11 2.089; −7.61 2.089; −7.11 2.089; −6.61 2.089; −6.11 2.089; −5.61 2.084; −5.11 2.058; −4.61 1.929; −4.11 1.318; −3.61 −1.662; −3.11 −4.549; −2.61 −3.677; −2.11 −3.030; −1.61 −5.133; −1.11 −5.892; −0.61 −4.604; −0.11 −4.007; 0.39 −4.812; 0.89 −4.279; 1.39 −6.798; 1.89 −6.849; 2.39 −4.427; 2.89 −1.323; 3.39 0.415; 3.89 0.981; 4.39 2.150; 4.89 2.462; 5.39 2.524; 5.89 2.535; 6.39 2.537; 6.89 2.537; 7.39 2.537; 7.89 2.537; 8.39 2.537; 8.89 2.537; 9.39 2.537; 9.89 2.537
```

The crystal in r²SCAN+rVV10:

```
       N       E                     dE             d eps       ncg     rms          rms(c)
DAV:   1    -0.363263602867E+03   -0.36326E+03   -0.91606E+00   990   0.106E+01    0.579E+00
DAV:   2    -0.363139899311E+03    0.12370E+00   -0.22810E+00  1200   0.993E+00    0.362E+00
DAV:   3    -0.363113385890E+03    0.26513E-01   -0.42013E-01  1305   0.355E+00    0.201E+00
DAV:   4    -0.363114631170E+03   -0.12453E-02   -0.71458E-02  1335   0.148E+00    0.551E-01
DAV:   5    -0.363112387227E+03    0.22439E-02   -0.23176E-02  1305   0.100E+00    0.224E-01
DAV:   6    -0.363111837100E+03    0.55013E-03   -0.50348E-03  1470   0.386E-01    0.134E-01
DAV:   7    -0.363111398669E+03    0.43843E-03   -0.12938E-03  1395   0.181E-01    0.717E-02
DAV:   8    -0.363111162528E+03    0.23614E-03   -0.27506E-04  1200   0.121E-01    0.241E-02
DAV:   9    -0.363111131593E+03    0.30934E-04   -0.71127E-05   930   0.408E-02    0.147E-02
DAV:  10    -0.363111109054E+03    0.22539E-04   -0.27748E-05   780   0.349E-02    0.987E-03
DAV:  11    -0.363111092537E+03    0.16518E-04   -0.15424E-05   765   0.288E-02    0.336E-03
DAV:  12    -0.363111092879E+03   -0.34196E-06   -0.14325E-05   615   0.161E-02
   1 F= -.36311109E+03 E0= -.36311109E+03  d E =-.100034E-59

 k-point     1 :       0.0000    0.0000    0.0000
  band No.  band energies     occupation 
    176       2.4414      2.00000
    177       2.6469      2.00000
    178       2.7410      2.00000
    179       5.1004      0.00000
    180       6.3957      0.00000
    181       6.6668      0.00000
```

The thin slab in HSE06, with its cycles, its levels at the two edges and its planar average:

```
       N       E                     dE             d eps       ncg     rms          rms(c)
DAV:   1    -0.185464596989E+03   -0.18546E+03   -0.89531E+00  1410   0.142E+01    0.707E+00
DAV:   2    -0.185349465633E+03    0.11513E+00   -0.16134E+00  1245   0.925E+00    0.541E+00
DAV:   3    -0.185301448310E+03    0.48017E-01   -0.11279E+00  1410   0.640E+00    0.403E+00
DAV:   4    -0.185361866727E+03   -0.60418E-01   -0.87026E-01  1185   0.668E+00    0.292E+00
DAV:   5    -0.185292608631E+03    0.69258E-01   -0.23461E-01  1215   0.454E+00    0.710E-01
DAV:   6    -0.185297240464E+03   -0.46318E-02   -0.99727E-02  1470   0.128E+00    0.559E-01
DAV:   7    -0.185297354094E+03   -0.11363E-03   -0.86644E-03  1275   0.462E-01    0.479E-01
DAV:   8    -0.185295514893E+03    0.18392E-02   -0.74761E-03  1455   0.634E-01    0.234E-01
DAV:   9    -0.185295759007E+03   -0.24411E-03   -0.33048E-03  1275   0.275E-01    0.786E-02
DAV:  10    -0.185296084537E+03   -0.32553E-03   -0.13178E-03  1455   0.271E-01    0.108E-01
DAV:  11    -0.185295909132E+03    0.17540E-03   -0.55915E-04  1245   0.177E-01    0.562E-02
DAV:  12    -0.185296003143E+03   -0.94011E-04   -0.59404E-04  1275   0.127E-01    0.287E-02
DAV:  13    -0.185296050191E+03   -0.47048E-04   -0.89715E-05  1200   0.515E-02    0.156E-02
DAV:  14    -0.185296110011E+03   -0.59819E-04   -0.44538E-05  1110   0.304E-02    0.183E-02
DAV:  15    -0.185296210533E+03   -0.10052E-03   -0.16044E-05   660   0.331E-02    0.744E-03
DAV:  16    -0.185296276737E+03   -0.66204E-04   -0.70793E-05  1335   0.424E-02    0.182E-02
DAV:  17    -0.185296306379E+03   -0.29642E-04   -0.89585E-06   660   0.217E-02    0.125E-02
DAV:  18    -0.185296388164E+03   -0.81784E-04   -0.41180E-05   855   0.407E-02    0.846E-03
DAV:  19    -0.185296417624E+03   -0.29460E-04   -0.36066E-05  1065   0.170E-02    0.156E-02
DAV:  20    -0.185296420374E+03   -0.27499E-05   -0.23987E-06   705   0.109E-02
   1 F= -.18529642E+03 E0= -.18529642E+03  d E =-.272338E-25

 k-point     1 :       0.0000    0.0000    0.0000
  band No.  band energies     occupation 
    176      -3.3896      2.00000
    177      -3.3253      2.00000
    178      -2.9808      2.00000
    179       0.4136      0.00000
    180       1.0935      0.00000
    181       1.4382      0.00000

−10.11 2.098; −9.61 2.098; −9.11 2.098; −8.61 2.098; −8.11 2.098; −7.61 2.098; −7.11 2.097; −6.61 2.097; −6.11 2.095; −5.61 2.089; −5.11 2.061; −4.61 1.929; −4.11 1.321; −3.61 −1.657; −3.11 −4.547; −2.61 −3.676; −2.11 −3.034; −1.61 −5.123; −1.11 −5.884; −0.61 −4.595; −0.11 −3.991; 0.39 −4.789; 0.89 −4.278; 1.39 −6.791; 1.89 −6.840; 2.39 −4.428; 2.89 −1.336; 3.39 0.397; 3.89 0.966; 4.39 2.133; 4.89 2.447; 5.39 2.510; 5.89 2.523; 6.39 2.526; 6.89 2.526; 7.39 2.527; 7.89 2.527; 8.39 2.527; 8.89 2.527; 9.39 2.528; 9.89 2.528
```

The crystal in HSE06:

```
       N       E                     dE             d eps       ncg     rms          rms(c)
DAV:   1    -0.188431602820E+03   -0.18843E+03   -0.75689E+00  1530   0.136E+01    0.719E+00
DAV:   2    -0.188293936416E+03    0.13767E+00   -0.15737E+00  1350   0.885E+00    0.548E+00
DAV:   3    -0.188253358577E+03    0.40578E-01   -0.96840E-01  1590   0.595E+00    0.401E+00
DAV:   4    -0.188321625125E+03   -0.68267E-01   -0.80254E-01  1200   0.608E+00    0.297E+00
DAV:   5    -0.188241133170E+03    0.80492E-01   -0.20346E-01  1230   0.427E+00    0.650E-01
DAV:   6    -0.188247041699E+03   -0.59085E-02   -0.85316E-02  1500   0.108E+00    0.428E-01
DAV:   7    -0.188248182068E+03   -0.11404E-02   -0.46855E-03  1230   0.209E-01    0.410E-01
DAV:   8    -0.188246866154E+03    0.13159E-02   -0.86369E-03  1290   0.690E-01    0.257E-01
DAV:   9    -0.188247048985E+03   -0.18283E-03   -0.50361E-03  1380   0.362E-01    0.151E-01
DAV:  10    -0.188246938657E+03    0.11033E-03   -0.43620E-04  1440   0.868E-02    0.142E-01
DAV:  11    -0.188246606970E+03    0.33169E-03   -0.78947E-04  1530   0.185E-01    0.597E-02
DAV:  12    -0.188246626126E+03   -0.19156E-04   -0.84756E-04  1650   0.148E-01    0.425E-02
DAV:  13    -0.188246630668E+03   -0.45425E-05   -0.85944E-05  1290   0.372E-02    0.304E-02
DAV:  14    -0.188246623014E+03    0.76540E-05   -0.22174E-05   960   0.301E-02    0.145E-02
DAV:  15    -0.188246623456E+03   -0.44145E-06   -0.26185E-05  1260   0.212E-02
   1 F= -.18824662E+03 E0= -.18824662E+03  d E =-.897269E-26

 k-point     1 :       0.0000    0.0000    0.0000
  band No.  band energies     occupation 
    176       1.2915      2.00000
    177       1.5213      2.00000
    178       1.6584      2.00000
    179       5.3680      0.00000
    180       6.7536      0.00000
    181       7.0670      0.00000
```

| eV | r²SCAN+rVV10 | HSE06 |
| --- | --- | --- |
| Slab (2×1×1): vacuum level | 2.312 | 2.313 |
| Slab: highest filled level | −1.796 | −2.981 |
| Slab: their difference | 4.108 | 5.294 |
| Crystal (2×1×1): highest filled level | 2.741 | 1.658 |
| Crystal: lowest empty level | 5.100 | 5.368 |
| Crystal: gap on that mesh | 2.359 | 3.710 |

HSE06 changes the ionisation energy by 5.294 − 4.108 = +1.186 eV, and the gap by +1.351 eV, to 3.69. The electron affinity therefore changes by −0.165 eV. These changes are applied to every face, which assumes that the thin slab's levels respond as the crystal's do. As a test, the thin slab's own gap goes from 2.032 to 3.395 eV, a change that differs from the crystal's by 0.012 eV. That is taken as the error of the shift, though it tests the gap and not the valence top alone.

## The alignment

| Face | Ionisation energy, r²SCAN+rVV10 (eV) | Electron affinity (eV) | Ionisation energy, shifted by HSE06 (eV) | Electron affinity (eV) |
| --- | --- | --- | --- | --- |
| (001) | 4.81 | 2.47 | 5.99 | 2.31 |

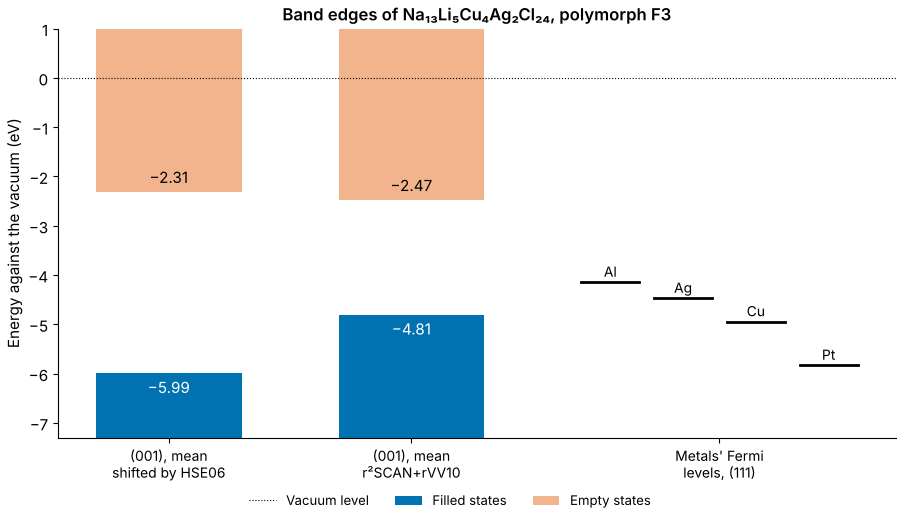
The band edges against the vacuum, face by face, beside the Fermi levels of metals as calculated in r²SCAN+rVV10. A mean is that of a slab's two unlike sides.

In r²SCAN+rVV10 the (001) slab has a filled level 0.40 eV above the valence top, with 83% of it on the outer 38% of the atoms.

By the Schottky–Mott rule a metal of work function Φ has a barrier of Φ less the affinity for electrons, and of the ionisation energy less Φ for holes. A negative barrier means that carriers spill in. Real interfaces have states of their own, which draw the barriers toward a common value. The metals' work functions come from (111) slabs, calculated in r²SCAN+rVV10 by the same method. For each, the Fermi level and the planar average were:

```
Al, 9 layers, 20×20×1 mesh

 E-fermi :   4.0038     XC(G=0):  -7.6679     alpha+bet : -9.9940

−14.64 8.146; −13.14 8.146; −11.64 8.032; −10.14 3.371; −8.64 −3.695; −7.14 −11.490; −5.64 3.044; −4.14 −6.661; −2.64 −9.401; −1.14 3.188; 0.36 −9.142; 1.86 −6.858; 3.36 3.047; 4.86 −11.383; 6.36 −4.547; 7.86 2.814; 9.36 −13.411; 10.86 7.278; 12.36 8.130; 13.86 8.147; 15.36 8.145
```

So Al has 8.146 − (4.004) = 4.14 eV.

```
Ag, 9 layers, 20×20×1 mesh

 E-fermi :   3.0705     XC(G=0):  -8.9833     alpha+bet : -6.3007

−15.12 7.538; −13.62 7.537; −12.12 7.489; −10.62 5.384; −9.12 −10.134; −7.62 −4.396; −6.12 2.654; −4.62 −13.264; −3.12 0.235; −1.62 −0.237; −0.12 −13.071; 1.38 2.918; 2.88 −5.026; 4.38 −9.917; 5.88 3.656; 7.38 −9.875; 8.88 −4.741; 10.38 3.585; 11.88 7.450; 13.38 7.536; 14.88 7.538
```

So Ag has 7.538 − (3.070) = 4.47 eV.

```
Cu, 10 layers, 22×22×1 mesh

 E-fermi :   1.7365     XC(G=0):  -9.4817     alpha+bet : -7.3724

−14.81 6.679; −13.31 6.674; −11.81 6.627; −10.31 4.255; −8.81 −5.879; −7.31 −8.695; −5.81 −1.137; −4.31 0.255; −2.81 −7.567; −1.31 −7.301; 0.19 0.661; 1.69 −1.623; 3.19 −9.003; 4.69 −5.147; 6.19 1.355; 7.69 −3.765; 9.19 −9.046; 10.69 5.743; 12.19 6.656; 13.69 6.675; 15.19 6.680
```

So Cu has 6.679 − (1.736) = 4.94 eV.

```
Pt, 9 layers, 20×20×1 mesh

 E-fermi :   4.3449     XC(G=0): -10.1580     alpha+bet : -9.2344

−14.69 10.172; −13.19 10.170; −11.69 10.127; −10.19 6.765; −8.69 −10.223; −7.19 −10.721; −5.69 3.965; −4.19 −12.144; −2.69 −10.215; −1.19 3.995; 0.31 −12.902; 1.81 −9.117; 3.31 3.831; 4.81 −13.684; 6.31 −8.427; 7.81 4.113; 9.31 −14.334; 10.81 9.616; 12.31 10.164; 13.81 10.171; 15.31 10.172
```

So Pt has 10.172 − (4.345) = 5.83 eV.

The barriers are those on (001), as the mean of its two sides, in the HSE06-shifted levels, whose ionisation energy is 5.99 eV and affinity 2.31 eV.

| Metal | Φ on (111) (eV) | Barrier for electrons (eV) | Barrier for holes (eV) |
| --- | --- | --- | --- |
| Al | 4.14 | 1.84 | 1.85 |
| Ag | 4.47 | 2.16 | 1.53 |
| Cu | 4.94 | 2.64 | 1.05 |
| Pt | 5.83 | 3.52 | 0.17 |

## Wall times

VASP, r²SCAN+rVV10: the crystal of 48 atoms on a 3×3×3 mesh took 9 minutes on a machine with 60 CPU cores. VASP, HSE06 and r²SCAN+rVV10 together: the crystal of 48 atoms on a 2×1×1 mesh took 13 minutes on a machine with 60 CPU cores. VASP, HSE06 and r²SCAN+rVV10 together: the thin slab of 48 atoms on a 2×1×1 mesh took 26 minutes on half of a machine with 60 CPU cores.

## Result

On (001), the lowest of the faces that give band edges in DFT, the ionisation energy is 5.99 ± 0.21 eV and the electron affinity 2.31 ± 0.21 eV in the HSE06-shifted levels, with a gap of 3.69 eV. These are the means of its two unlike sides. The error in eV is 0.139 for the inner cores' scatter, 0.157 for the field inside, 0.032 for the last step of the relaxation, 0.000 for the mesh and 0.012 for the hybrid's shift, which combine as √(0.139² + 0.157² + 0.032² + 0.000² + 0.012²) = 0.212, and leaves out the functional's own. In r²SCAN+rVV10 they are 4.81 and 2.47 eV, which shows how much the functional matters.

By the Schottky–Mott rule, which ignores the interface's own states, the barrier for electrons from Al is 1.84 eV, and that for holes from Pt is 0.17 eV. Water's redox levels weren't simulated, so nothing is claimed about splitting it.

## Limits

The faces are clean and in vacuum. Water, adsorbates or another termination add dipoles, which would move these levels. Spin–orbit coupling is left out, and would move an edge that lies on a heavy element.
